# Growing a film: the amorphous limit and substrates: CsNa5O3, polymorph S1

The nominal charges in CsNa5O3 are Cs +1, Na +1 and O -2.

Five copies of S1, of 108 atoms each, were melted in the learned potential at 2000 K, which is superheated and no melting point, and held there for 8 ps. Each liquid was relaxed as it stood, and also cooled from 1500 to 400 K at 34.4 K/ps and then relaxed.

To melt it, the crystal was expanded and heated in steps. The slowest element's mean square displacement in each step, as the median of the five, and then in each held liquid over its second half:
```
1200 K  0.43 Å²
1600 K  0.73 Å²
2000 K  4.38 Å²
in the liquids: 14.9 13.0 13.2 13.6 16.0 Å²
```

Energies in meV/atom at 0 K. Strongest Bragg peak (S1 has 1.00; above 0.5 not counted as a glass). Share of the nominal anions bonded to another one.
```
melt  quench   E - E(S1)  V/V(S1)  Bragg peak  paired anions
   1  at once     +107.5     1.12        0.14           0.00
   2  at once     +114.2     1.14        0.20           0.00
   3  at once     +120.1     1.14        0.15           0.00
   4  at once     +111.1     1.14        0.14           0.00
   5  at once     +118.3     1.17        0.16           0.00
   1  cooled      +112.9     1.16        0.15           0.00
   2  cooled      +100.1     1.14        0.14           0.00
   3  cooled      +106.2     1.13        0.12           0.00
   4  cooled      +106.1     1.17        0.18           0.00
   5  cooled       +97.3     1.12        0.20           0.00
at once: 5 glasses, lowest +107.5, mean +114.2, standard deviation 5.2
cooled: 5 glasses, lowest +97.3, mean +104.5, standard deviation 6.1
```

The samples are small and were cooled in picoseconds, so a real amorphous film would lie lower, and the limit is an upper bound. The standard deviation is between melts, and leaves out the error of the potential. Only lattices were compared, with nothing calculated of the interface or of reactions at it. Matches in large cells often arise by chance.

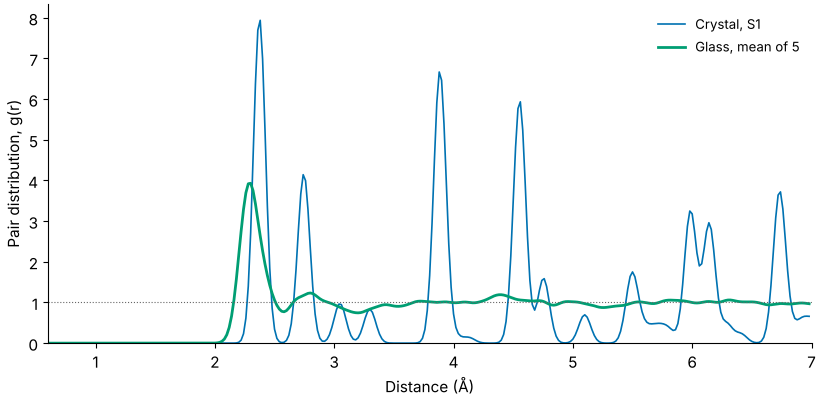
The pair distribution of all atoms in S1 and in the cooled glasses, broadened by 0.05 Å.

Each close polymorph's matches follow. Planes are indexed in the conventional cell on the first line, and a positive strain stretches the film.

```
S1: P4/nmm, a b c 3.877 3.877 18.984, angles 90.0 90.0 90.0, from DFT
substrate  face        film plane  cells, film:substrate  area (Å²)  film's strains (%)
GaP        (0 0 1)     (0 0 1)                       1:1       14.8  -0.79 -0.79
Si         (0 0 1)     (0 0 1)                       1:1       14.8  -0.88 -0.88
CaF2       (0 0 1)     (0 0 1)                       1:1       14.6  -1.28 -1.28
SrTiO3     (0 0 1)     (0 0 1)                       1:1       15.2  +0.52 +0.52
NaCl       (0 0 1)     (0 0 1)                       1:1       15.4  +1.25 +1.25
LiF        (0 0 1)     (0 0 1)                       1:2       15.8  +2.59 +2.59
substrates that match: 8 of 29, the first 6 shown
```

```
S18: P2_1/m, a b c 3.857 3.866 19.946, angles 90.0 95.5 90.0, from DFT
substrate  face        film plane  cells, film:substrate  area (Å²)  film's strains (%)
GaP        (0 0 1)     (0 0 1)                       1:1       14.8  -0.30 -0.51
Si         (0 0 1)     (0 0 1)                       1:1       14.8  -0.38 -0.59
CaF2       (0 0 1)     (0 0 1)                       1:1       14.6  -0.78 -0.99
SrTiO3     (0 0 1)     (0 0 1)                       1:1       15.2  +1.03 +0.81
NaCl       (0 0 1)     (0 0 1)                       1:1       15.4  +1.76 +1.54
LaAlO3     (0 1 -1 2)  (0 0 1)                       2:1       28.6  -1.96 -2.23
substrates that match: 7 of 29, the first 6 shown
```

```
S5: C2/m, a b c 6.751 3.897 22.553, angles 90.0 90.2 90.0, from DFT
substrate  face        film plane  cells, film:substrate  area (Å²)  film's strains (%)
GaP        (1 1 1)     (0 0 1)                       1:1       12.8  -1.32 -1.33
Si         (1 1 1)     (0 0 1)                       1:1       12.8  -1.40 -1.42
CaF2       (1 1 1)     (0 0 1)                       1:1       12.7  -1.80 -1.81
GaAs       (1 1 1)     (0 0 1)                       1:1       13.8  +2.50 +2.48
Ge         (1 1 1)     (0 0 1)                       1:1       13.8  +2.58 +2.57
Cu         (1 1 1)     (0 0 1)                       3:7       38.4  -1.32 -1.33
substrates that match: 9 of 29, the first 6 shown
```

```
S3: R-3m, a b c 3.894 3.894 67.913, angles 90.0 90.0 120.0, from DFT
substrate  face        film plane  cells, film:substrate  area (Å²)  film's strains (%)
GaP        (1 1 1)     (0 0 1)                       1:1       12.8  -1.23 -1.23
Si         (1 1 1)     (0 0 1)                       1:1       12.8  -1.31 -1.31
CaF2       (1 1 1)     (0 0 1)                       1:1       12.7  -1.70 -1.70
GaAs       (1 1 1)     (0 0 1)                       1:1       13.8  +2.59 +2.59
Ge         (1 1 1)     (0 0 1)                       1:1       13.8  +2.68 +2.68
Cu         (1 1 1)     (0 0 1)                       3:7       38.4  -1.23 -1.23
substrates that match: 10 of 29, the first 6 shown
```

```
S30: P1, a b c 3.894 6.737 34.302, angles 88.0 89.9 90.0, from DFT
substrate  face        film plane  cells, film:substrate  area (Å²)  film's strains (%)
GaP        (1 1 1)     (0 0 1)                       1:2       25.6  -1.12 -1.22
Si         (1 1 1)     (0 0 1)                       1:2       25.6  -1.21 -1.31
CaF2       (1 1 1)     (0 0 1)                       1:2       25.4  -1.60 -1.70
GaAs       (1 1 1)     (0 0 1)                       1:2       27.6  +2.70 +2.60
Ge         (1 1 1)     (0 0 1)                       1:2       27.7  +2.79 +2.68
MgO        (1 1 1)     (0 0 1)                       2:7       53.1  +0.68 +0.58
substrates that match: 8 of 29, the first 6 shown
```

```
S31: P1, a b c 3.892 6.733 34.437, angles 89.9 87.0 90.0, from DFT
substrate  face        film plane  cells, film:substrate  area (Å²)  film's strains (%)
GaP        (1 1 1)     (0 0 1)                       1:2       25.6  -1.06 -1.20
Si         (1 1 1)     (0 0 1)                       1:2       25.6  -1.15 -1.28
CaF2       (1 1 1)     (0 0 1)                       1:2       25.4  -1.54 -1.67
GaAs       (1 1 1)     (0 0 1)                       1:2       27.6  +2.77 +2.63
Ge         (1 1 1)     (0 0 1)                       1:2       27.7  +2.85 +2.71
Cu         (1 1 1)     (0 0 1)                       2:9       49.4  -2.84 -2.98
substrates that match: 10 of 29, the first 6 shown
```

```
S20: P-1, a b c 3.916 3.916 24.281, angles 89.8 89.6 60.0, from the potential
substrate  face        film plane  cells, film:substrate  area (Å²)  film's strains (%)
GaP        (1 1 1)     (0 0 1)                       1:1       12.8  -1.65 -1.66
Ge         (1 1 1)     (0 0 1)                       1:1       13.8  +1.96 +1.95
GaAs       (1 1 1)     (0 0 1)                       1:1       13.8  +1.99 +1.99
CaF2       (1 1 1)     (0 0 1)                       1:1       12.8  -2.00 -2.01
Si         (1 1 1)     (0 0 1)                       1:1       12.7  -2.16 -2.16
Cu         (1 1 1)     (0 0 1)                       3:7       39.2  -0.86 -0.87
substrates that match: 9 of 29, the first 6 shown
```

```
S29: P2_1/c, a b c 21.676 3.883 7.755, angles 90.0 90.4 90.0, from the potential
substrate  face        film plane  cells, film:substrate  area (Å²)  film's strains (%)
SrTiO3     (0 0 1)     (1 0 0)                       1:2       30.2  +0.30 +0.16
GaP        (0 0 1)     (1 0 0)                       1:2       29.7  -0.67 -0.81
CaF2       (0 0 1)     (1 0 0)                       1:2       29.5  -1.03 -1.17
Si         (0 0 1)     (1 0 0)                       1:2       29.4  -1.19 -1.33
NaCl       (0 0 1)     (1 0 0)                       1:2       31.1  +1.71 +1.57
LiF        (0 0 1)     (1 0 0)                       1:4       31.5  +2.40 +2.25
substrates that match: 12 of 29, the first 6 shown
```

Those substrates' conventional cells, in Å, as relaxed in r²SCAN+rVV10:
```
GaP      F-43m     5.439 5.439 5.439
Si       Fd-3m     5.434 5.434 5.434
CaF2     Fm-3m     5.413 5.413 5.413
SrTiO3   Pm-3m     3.897 3.897 3.897
NaCl     Fm-3m     5.551 5.551 5.551
LiF      Fm-3m     3.977 3.977 3.977
LaAlO3   R-3c      5.351 5.351 13.075
GaAs     F-43m     5.649 5.649 5.649
Ge       Fd-3m     5.654 5.654 5.654
Cu       Fm-3m     3.561 3.561 3.561
MgO      Fm-3m     4.187 4.187 4.187
```

Those substrates' conventional cells, in Å, as relaxed in the learned potential:
```
GaP      F-43m     5.446 5.446 5.446
Ge       Fd-3m     5.646 5.646 5.646
GaAs     F-43m     5.648 5.648 5.648
CaF2     Fm-3m     5.427 5.427 5.427
Si       Fd-3m     5.418 5.418 5.418
Cu       Fm-3m     3.594 3.594 3.594
SrTiO3   Pm-3m     3.889 3.889 3.889
NaCl     Fm-3m     5.577 5.577 5.577
LiF      Fm-3m     3.970 3.970 3.970
```
